# Isotope shifts of the vibrations: Ba2AuF7, polymorph S1

The nominal charges in Ba2AuF7 are Ba +2, Au +3 and F -1.

The modes are from r²SCAN+rVV10, in our DFT code.

Changing an isotope changes the masses and leaves the force constants alone, so the shifts show which atoms each line belongs to. The dynamical matrix was built again from the force constants that were calculated for the vibrations at Γ, with each of the elements below in turn given another mass, and modes were paired by the overlap of their eigenvectors. A star marks a pair whose squared overlap is under 0.7, where the new mass mixes neighbouring modes and the shift means little. The masses are physical constants.

| Element | Usual mass (amu) | Substituted mass (amu) |
| --- | --- | --- |
| Ba | 137.327 | 133.905 |

| cm⁻¹ | Symmetry | Ba's share (%), and shift with ¹³⁴Ba (cm⁻¹) |
| --- | --- | --- |
| 52.7 | Bg | 5, 0.03 |
| 58.6 | Ag | 14, 0.10 |
| 61.1 | Au | 37, 0.28 |
| 62.1 | Bu | 36, 0.28 |
| 71.0 | Bg | 59, 0.52 |
| 75.2 | Ag | 7, 0.07 |
| 86.8 | Bg | 90, 1.00 |
| 86.8 | Ag | 90, 1.00 |
| 91.9 | Bu | 41, 0.47 |
| 94.1 | Au | 8, 0.09 |
| 97.6 | Ag | 75, 0.93 |
| 104.0 | Bu | 87, 1.14 |
| 105.2 | Au | 18, 0.23 |
| 107.2 | Bg | 37, 0.51 |
| 117.3 | Bu | 88, 1.31 |
| 126.3 | Au | 76, 1.24 |
| 132.8 | Bu | 10, 0.18 |
| 135.2 | Bg | 0, 0.00 |
| 138.4 | Ag | 74, 1.28 |
| 147.1 | Au | 10, 0.18 |
| 155.3 | Ag | 97, 1.91 |
| 156.2 | Bg | 2, 0.03 |
| 159.7 | Bu | 4, 0.07 |
| 168.4 | Bg | 1, 0.01 |
| 179.6 | Ag | 27, 0.64 |
| 180.1 | Bu | 15, 0.34 |
| 193.5 | Au | 1, 0.02 |
| 197.8 | Bg | 5, 0.13 |
| 204.8 | Au | 4, 0.12 |
| 218.1 | Ag | 5, 0.14 |
| 225.3 | Au | 0, 0.01 |
| 226.2 | Bu | 12, 0.34 |
| 233.4 | Ag | 1, 0.04 |
| 234.2 | Bg | 0, 0.00 |
| 234.3 | Bu | 3, 0.09 |
| 244.3 | Ag | 4, 0.12 |
| 247.7 | Au | 0, 0.01 |
| 248.3 | Bu | 1, 0.04 |
| 255.8 | Ag | 3, 0.10 |
| 256.4 | Bg | 0, 0.01 |
| 258.6 | Ag | 1, 0.02 |
| 259.4 | Bg | 2, 0.05 |
| 264.0 | Bu | 6, 0.20 |
| 274.6 | Bu | 2, 0.07 |
| 284.4 | Ag | 0, 0.01 |
| 289.3 | Ag | 0, 0.01 |
| 303.8 | Bu | 4, 0.16 |
| 341.9 | Bu | 1, 0.04 |
| 348.8 | Ag | 1, 0.05 |
| 541.5 | Au | 0, 0.00 |
| 541.7 | Bg | 0, 0.00 |
| 572.0 | Ag | 0, 0.00 |
| 578.1 | Bu | 0, 0.00 |
| 580.0 | Au | 0, 0.00 |
| 583.2 | Bg | 0, 0.00 |
| 598.2 | Ag | 0, 0.00 |
| 610.2 | Bu | 0, 0.01 |

For a small change of mass, or a mode that the element dominates, and unless the mode mixes with a near one of its own symmetry, a shift is close to ω[√(1 − s(1 − m/m′)) − 1], where m and m′ are the two masses and s is the element's share of the kinetic energy. That is exact for a diatomic molecule, and for any mode to first order in the change of mass. For the mode at 155 cm⁻¹ (Ag) with ¹³⁴Ba that is 155.3 × [√(1 − 0.970 × -0.0256) − 1] = 1.91 cm⁻¹, against 1.91 from the whole matrix. The shifts are harmonic, and leave out the change of volume and the disorder of a mixture of isotopes.

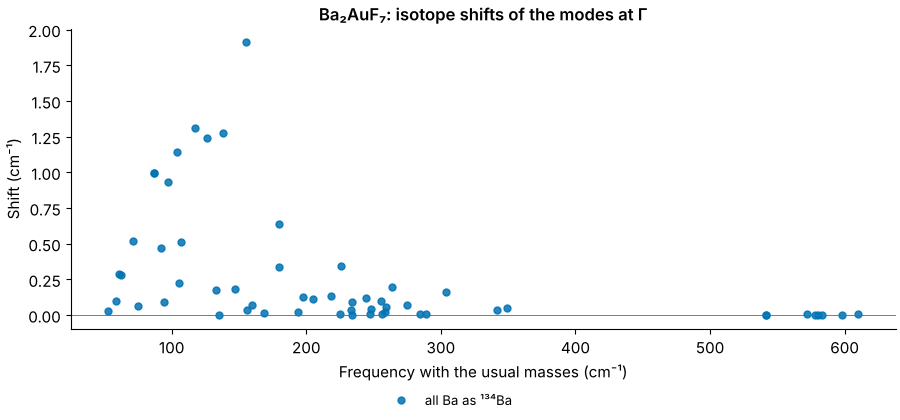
How far each real mode at Γ of polymorph S1 of Ba2AuF7 moves when all atoms of one element are given another isotope's mass.
